# Electron–phonon coupling and superconductivity: Hf8GaMo4, polymorph F3

Hf8GaMo4 is treated as an alloy, with no charges.

## Electron–phonon coupling and superconductivity of Hf8GaMo4 in polymorph F3

Structure: F3-1 (P1), 52 atoms; these results are for that ordering alone

Phonons scatter a metal's electrons between states at the Fermi level, and the strength λ of that scattering sets their extra mass and whether they pair. It is λ = N Σ ⟨|∂H/∂q|²⟩/ω², summed over the modes of a supercell, where N is its density of states for one spin, q is a mode's mass-weighted amplitude, and the mean is over pairs of states at the Fermi level.

The modes are sorted by frequency into groups. A group's modes are displaced together, each by A/ω with a random sign, so that the mean square change ΔH of the Hamiltonian is A² times the group's sum, apart from cross terms that average out over patterns of signs. A is set so that no atom moves by more than 0.04 Å. VASP calculates each arrangement forward and reversed. Its Hamiltonian is rebuilt among the states at rest within 2 eV of the Fermi level, from its levels and the overlaps of the smooth orbitals, and ΔH is half the difference of the two.

Gaussians stand for the Fermi surface, and their width is their standard deviation. S is the weighted sum of |ΔH|² over pairs of different states, and P their weight. Pairs that lie too close in wave vector for the supercell to tell apart have the rest of the weight, n² − P, where n is the mesh's own density of states. They take D, the variance of the states' own shifts. So the mean square is [S + (n² − P) D]/n², or S/P where P exceeds n².

The modes are those of the learned potential PET-MAD. The same runs correct their stiffness: r is DFT's restoring work on a group, −Σ F·u over the atoms' forces and displacements, over the potential's, which is A² for each mode. A group's coupling is then λ = N × mean square/(A² r), and its frequency is the potential's times √r.

### The density of states

The electron density of the primitive cell of 52 atoms was converged on a mesh of 3×3×3, in r²SCAN+rVV10:

```
ENCUT = 500
EDIFF = 5.199999999999999e-06
NBANDS = 377
ISMEAR = 0
SIGMA = 0.15
METAGGA = R2SCAN
LUSE_VDW = True
BPARAM = 11.95
CPARAM = 0.0093
ISYM = -1
```

```
       N       E                     dE             d eps       ncg     rms          rms(c)
DAV:   1    -0.200031553927E+04   -0.20003E+04   -0.43129E+01 13425   0.150E+01    0.231E+02
DAV:   2    -0.200303060119E+04   -0.27151E+01   -0.24060E+01 17715   0.126E+01    0.170E+02
DAV:   3    -0.216006803854E+04   -0.15704E+03   -0.34339E+02 18660   0.469E+01    0.132E+02
DAV:   4    -0.198795765954E+04    0.17211E+03   -0.30516E+02 17700   0.380E+01    0.289E+01
DAV:   5    -0.199802678525E+04   -0.10069E+02   -0.74368E+01 17370   0.136E+01    0.580E+01
DAV:   6    -0.199714462346E+04    0.88216E+00   -0.93795E+00 16140   0.785E+00    0.177E+01
DAV:   7    -0.199735614218E+04   -0.21152E+00   -0.17225E+00 16320   0.234E+00    0.111E+01
DAV:   8    -0.199735174705E+04    0.43951E-02   -0.17144E-01 17310   0.105E+00    0.101E+01
DAV:   9    -0.199735056081E+04    0.11862E-02   -0.28017E-02 17310   0.386E-01    0.940E+00
DAV:  10    -0.199734440010E+04    0.61607E-02   -0.23122E-02 17145   0.441E-01    0.671E+00
DAV:  11    -0.199734308517E+04    0.13149E-02   -0.17023E-01 17535   0.119E+00    0.423E+00
DAV:  12    -0.199733343010E+04    0.96551E-02   -0.31569E-02 17400   0.657E-01    0.305E+00
DAV:  13    -0.199733326466E+04    0.16543E-03   -0.66684E-03 16665   0.210E-01    0.256E+00
DAV:  14    -0.199733326626E+04   -0.15934E-05   -0.25912E-03 17475   0.136E-01    0.259E+00
DAV:  15    -0.199733285198E+04    0.41428E-03   -0.51757E-03 16260   0.192E-01    0.728E-01
DAV:  16    -0.199733302252E+04   -0.17054E-03   -0.23384E-03 17970   0.150E-01    0.777E-01
DAV:  17    -0.199733288765E+04    0.13486E-03   -0.69332E-04 16965   0.939E-02    0.617E-01
DAV:  18    -0.199733281041E+04    0.77244E-04   -0.28591E-04 15930   0.643E-02    0.425E-01
DAV:  19    -0.199733277352E+04    0.36893E-04   -0.10101E-04 13440   0.376E-02    0.262E-01
DAV:  20    -0.199733274536E+04    0.28158E-04   -0.55137E-05 12660   0.239E-02    0.133E-01
DAV:  21    -0.199733273863E+04    0.67290E-05   -0.28992E-05 11580   0.177E-02    0.814E-02
DAV:  22    -0.199733273202E+04    0.66066E-05   -0.16146E-05  9525   0.163E-02    0.261E-02
DAV:  23    -0.199733272960E+04    0.24242E-05   -0.79989E-06  7560   0.111E-02
   1 F= -.19973327E+04 E0= -.19970869E+04  d E =-.491640E+00
 E-fermi :   9.3860
```

With that density and the kinetic-energy density held, the levels were found again on a mesh of 6×5×5, where the electrons fill them to 9.3833 eV. That mesh gives:

| Gaussians' width (eV) | States per eV, spin and cell at the Fermi level |
| --- | --- |
| 0.05 | 20.1270 |
| 0.1 | 21.8799 |
| 0.15 | 22.5529 |
| 0.2 | 22.9011 |
| 0.3 | 23.2258 |

With Gaussians of 0.1 eV, from −1 to +1 eV about the Fermi level in steps of 0.05 eV, it is:

```
35.248 34.181 33.246 32.109 30.739 29.549 29.080 29.468 30.293 30.985 31.295 31.358 31.423 31.588 31.685 31.356 30.307 28.519 26.253 23.918 21.880 20.273 19.010 17.992 17.219 16.659 16.190 15.777 15.622 16.014 16.934 17.846 18.055 17.409 16.505 16.078 16.325 16.951 17.678 18.488 19.438
```

λ and the Sommerfeld coefficient take the density of states at 0.05 eV, 0.774 per eV and atom, the narrowest width that agrees within a tenth with the 0.775 of the carriers' calculation, which interpolates the bands and smears them as at 300 K. Their difference is taken as its error, which that choice keeps under a tenth.

### The main supercell, of 104 atoms

Its vectors are 13.15, 13.96 and 13.98 Å long. The potential's phonons, in THz, are:

```
0.53 0.72 0.90 0.90 0.94 0.94 1.10 1.13 1.17 1.35 1.46 1.46 1.47 1.47 1.50 1.50
1.53 1.55 1.60 1.60 1.60 1.60 1.71 1.71 1.73 1.73 1.86 1.86 1.87 1.87 1.89 1.89
1.98 1.99 1.99 2.02 2.03 2.09 2.15 2.18 2.18 2.18 2.18 2.31 2.32 2.32 2.33 2.33
2.33 2.33 2.35 2.36 2.36 2.42 2.46 2.46 2.47 2.47 2.49 2.53 2.53 2.58 2.61 2.61
2.61 2.61 2.63 2.64 2.64 2.65 2.66 2.67 2.67 2.67 2.67 2.67 2.67 2.71 2.71 2.72
2.72 2.73 2.75 2.75 2.75 2.75 2.77 2.77 2.78 2.78 2.81 2.83 2.83 2.83 2.85 2.88
2.88 2.88 2.88 2.91 2.91 2.94 2.96 2.96 2.96 2.96 2.97 2.97 3.02 3.02 3.02 3.02
3.02 3.02 3.03 3.05 3.05 3.05 3.14 3.14 3.14 3.14 3.18 3.18 3.19 3.21 3.22 3.23
3.23 3.24 3.24 3.25 3.26 3.34 3.34 3.35 3.39 3.39 3.39 3.39 3.40 3.41 3.43 3.43
3.44 3.48 3.48 3.49 3.50 3.50 3.50 3.53 3.53 3.53 3.60 3.60 3.60 3.60 3.63 3.63
3.63 3.63 3.65 3.66 3.66 3.66 3.66 3.66 3.67 3.68 3.76 3.76 3.77 3.77 3.78 3.79
3.80 3.80 3.81 3.82 3.84 3.85 3.85 3.86 3.87 3.87 3.87 3.87 3.89 3.94 3.94 4.03
4.03 4.03 4.03 4.14 4.14 4.14 4.16 4.16 4.18 4.18 4.23 4.23 4.24 4.25 4.35 4.47
4.47 4.48 4.48 4.48 4.48 4.51 4.54 4.57 4.57 4.57 4.61 4.62 4.62 4.63 4.63 4.63
4.64 4.70 4.70 4.71 4.71 4.72 4.72 4.72 4.73 4.73 4.77 4.77 4.78 4.80 4.80 4.81
4.81 4.89 4.93 4.94 4.94 4.95 4.95 4.95 4.95 4.95 4.99 4.99 5.13 5.14 5.17 5.17
5.18 5.18 5.18 5.18 5.19 5.19 5.20 5.20 5.22 5.24 5.24 5.25 5.26 5.26 5.27 5.27
5.27 5.29 5.32 5.34 5.34 5.34 5.34 5.35 5.35 5.36 5.36 5.56 5.56 6.00 6.00 6.10
6.21 6.30 6.30 6.33 6.33 6.46 6.47 6.48 6.48 6.50 6.50 6.65 6.76 7.04 7.04 7.43
7.43 7.43 7.43 7.69 7.70
```

| Group | Modes | From (THz) | To (THz) | Geometric mean (THz) | Share on Ga | Share on Mo | Share on Hf |
| --- | --- | --- | --- | --- | --- | --- | --- |
| 1 | 9 | 0.53 | 1.17 | 0.90 | 0.03 | 0.21 | 0.76 |
| 2 | 34 | 1.35 | 2.18 | 1.77 | 0.05 | 0.10 | 0.85 |
| 3 | 88 | 2.31 | 3.24 | 2.77 | 0.02 | 0.06 | 0.92 |
| 4 | 83 | 3.25 | 4.51 | 3.79 | 0.03 | 0.27 | 0.71 |
| 5 | 95 | 4.54 | 7.70 | 5.37 | 0.19 | 0.66 | 0.15 |

At rest, on a 3×2×2 mesh of 6 distinct wave vectors, VASP gave the lines below. Each batch of displaced runs had its own run at rest, so n and P can differ in their last digits from those shown.

```
       N       E                     dE             d eps       ncg     rms          rms(c)
DAV:   1    -0.400249266746E+04   -0.40025E+04   -0.89225E+01 12900   0.183E+01    0.336E+02
DAV:   2    -0.403174359140E+04   -0.29251E+02   -0.13013E+02 15120   0.207E+01    0.248E+02
DAV:   3    -0.451830163826E+04   -0.48656E+03   -0.13003E+03 15480   0.582E+01    0.287E+02
DAV:   4    -0.414005588310E+04    0.37825E+03   -0.63017E+02 15120   0.367E+01    0.859E+01
DAV:   5    -0.400701036164E+04    0.13305E+03   -0.41859E+02 15540   0.330E+01    0.438E+01
DAV:   6    -0.399325059060E+04    0.13760E+02   -0.14025E+02 15000   0.163E+01    0.364E+01
DAV:   7    -0.399497126952E+04   -0.17207E+01   -0.28418E+01 14580   0.742E+00    0.404E+01
DAV:   8    -0.399521875977E+04   -0.24749E+00   -0.37464E+00 15060   0.371E+00    0.359E+01
DAV:   9    -0.399523190876E+04   -0.13149E-01   -0.63054E-01 14580   0.148E+00    0.345E+01
DAV:  10    -0.399526583155E+04   -0.33923E-01   -0.13115E-01 15180   0.437E-01    0.360E+01
DAV:  11    -0.399509429942E+04    0.17153E+00   -0.15832E-01 14640   0.811E-01    0.303E+01
DAV:  12    -0.399474646320E+04    0.34784E+00   -0.18045E+00 13320   0.259E+00    0.806E+00
DAV:  13    -0.399477556837E+04   -0.29105E-01   -0.80819E-01 14580   0.193E+00    0.160E+01
DAV:  14    -0.399470679124E+04    0.68777E-01   -0.21514E-01 13080   0.104E+00    0.945E+00
DAV:  15    -0.399468563316E+04    0.21158E-01   -0.56340E-02 14280   0.633E-01    0.693E+00
DAV:  16    -0.399466815584E+04    0.17477E-01   -0.29969E-02 14460   0.375E-01    0.558E+00
DAV:  17    -0.399465542339E+04    0.12732E-01   -0.51597E-02 14700   0.529E-01    0.336E+00
DAV:  18    -0.399464822414E+04    0.71992E-02   -0.36554E-02 14220   0.448E-01    0.257E+00
DAV:  19    -0.399464821512E+04    0.90189E-05   -0.12605E-02 14880   0.195E-01    0.277E+00
DAV:  20    -0.399464782977E+04    0.38535E-03   -0.21575E-03 15900   0.111E-01    0.238E+00
DAV:  21    -0.399464769562E+04    0.13415E-03   -0.24681E-03 15600   0.136E-01    0.187E+00
DAV:  22    -0.399464683310E+04    0.86253E-03   -0.32037E-03 15480   0.148E-01    0.122E+00
DAV:  23    -0.399464644808E+04    0.38501E-03   -0.13174E-03 13920   0.873E-02    0.109E+00
DAV:  24    -0.399464633035E+04    0.11774E-03   -0.51711E-04 14760   0.549E-02    0.887E-01
DAV:  25    -0.399464622082E+04    0.10953E-03   -0.20511E-04 13380   0.338E-02    0.715E-01
DAV:  26    -0.399464609406E+04    0.12676E-03   -0.24542E-04 14760   0.387E-02    0.511E-01
DAV:  27    -0.399464597753E+04    0.11653E-03   -0.23292E-04 14760   0.356E-02    0.272E-01
DAV:  28    -0.399464594939E+04    0.28147E-04   -0.10510E-04 13200   0.204E-02    0.178E-01
DAV:  29    -0.399464592380E+04    0.25583E-04   -0.53772E-05 10440   0.168E-02    0.123E-01
DAV:  30    -0.399464591634E+04    0.74666E-05   -0.19013E-05  7380   0.139E-02
   1 F= -.39946459E+04 E0= -.39941480E+04  d E =-.995865E+00
 E-fermi :   9.3846
```

The root mean square force is 0.024 eV/Å. The levels within 0.45 eV of the Fermi level, measured from it, are:

```
(0, 0.25, −0.25): −0.426 −0.425 −0.388 −0.339 −0.339 −0.338 −0.333 −0.321 −0.277 −0.272 −0.260 −0.241 −0.240 −0.233 −0.219 −0.217 −0.214 −0.212 −0.158 −0.157 −0.143 −0.140 −0.125 −0.070 −0.062 −0.051 −0.025 −0.022 0.056 0.064 0.076 0.103 0.166 0.225 0.264 0.267 0.276 0.317 0.356 0.388 0.390 0.412 0.442
(0, 0.25, 0.25): −0.448 −0.447 −0.426 −0.415 −0.394 −0.382 −0.339 −0.312 −0.303 −0.300 −0.290 −0.251 −0.248 −0.241 −0.230 −0.228 −0.227 −0.214 −0.214 −0.126 −0.109 −0.098 −0.082 −0.077 −0.071 −0.069 −0.033 0.047 0.056 0.075 0.084 0.087 0.128 0.147 0.224 0.252 0.268 0.275 0.330 0.349 0.384 0.390
(0.333, −0.25, −0.25): −0.441 −0.416 −0.404 −0.404 −0.363 −0.354 −0.350 −0.255 −0.249 −0.248 −0.244 −0.239 −0.210 −0.190 −0.188 −0.158 −0.150 −0.134 −0.117 −0.088 −0.059 −0.040 −0.011 −0.003 0.011 0.055 0.072 0.073 0.116 0.123 0.153 0.153 0.187 0.266 0.300 0.317 0.335 0.372 0.397 0.408
(0.333, −0.25, 0.25): −0.418 −0.407 −0.404 −0.389 −0.381 −0.356 −0.343 −0.323 −0.265 −0.264 −0.262 −0.261 −0.256 −0.255 −0.227 −0.188 −0.185 −0.171 −0.171 −0.169 −0.165 −0.062 −0.050 −0.046 0.008 0.064 0.071 0.089 0.102 0.131 0.135 0.143 0.225 0.246 0.253 0.269 0.395 0.396
(0.333, 0.25, −0.25): −0.430 −0.412 −0.328 −0.323 −0.317 −0.305 −0.281 −0.279 −0.276 −0.246 −0.241 −0.235 −0.208 −0.207 −0.186 −0.145 −0.144 −0.134 −0.134 −0.094 −0.084 −0.074 −0.073 −0.041 −0.028 0.030 0.030 0.032 0.111 0.119 0.180 0.203 0.203 0.229 0.241 0.278 0.310 0.350 0.363 0.403
(0.333, 0.25, 0.25): −0.439 −0.436 −0.415 −0.409 −0.405 −0.363 −0.356 −0.347 −0.257 −0.256 −0.254 −0.250 −0.232 −0.210 −0.191 −0.187 −0.159 −0.145 −0.135 −0.105 −0.085 −0.059 −0.039 −0.009 0.003 0.018 0.042 0.067 0.067 0.104 0.125 0.147 0.161 0.186 0.276 0.304 0.328 0.337 0.363 0.403 0.411
```

With Gaussians of 0.15 eV this mesh has n = 45.3409 states per eV and spin, and its pairs of different states have the weight P = 1977.5338 per eV².

As an example of the elements, these are the sizes in meV of pattern 1's ΔH among the levels nearest the Fermi level at (0.333, 0.25, −0.25), which lie at −0.073, −0.041, −0.028, 0.030, 0.030 and 0.032 eV:

```
Group 1
   4.00    2.12    6.02    1.76    0.32    0.17
   2.12    1.71    2.43    6.46    2.61    2.32
   6.02    2.43    1.67    1.78    1.84    1.54
   1.76    6.46    1.78    0.26    1.98    1.91
   0.32    2.61    1.84    1.98    0.89    0.05
   0.17    2.32    1.54    1.91    0.05    0.84
Group 2
   0.78    3.05    1.85    3.36    0.81    0.89
   3.05    1.43    4.50    1.92    2.25    4.56
   1.85    4.50    5.00    4.17    1.44    1.96
   3.36    1.92    4.17    6.87    4.52    4.49
   0.81    2.25    1.44    4.52    2.56    1.01
   0.89    4.56    1.96    4.49    1.01    2.75
Group 3
   3.72    5.51    4.56    5.39    1.03    2.93
   5.51    1.03    3.80    3.21    2.61    0.56
   4.56    3.80    4.17    3.59    1.71    0.77
   5.39    3.21    3.59    0.04    3.99    2.77
   1.03    2.61    1.71    3.99    1.89    0.69
   2.93    0.56    0.77    2.77    0.69    1.45
Group 4
   6.09    4.29    5.82    2.60    2.07    1.08
   4.29    2.55    2.81    2.46    2.16    2.17
   5.82    2.81    0.67    1.48    2.57    3.22
   2.60    2.46    1.48    2.76    1.63    1.27
   2.07    2.16    2.57    1.63    1.15    2.06
   1.08    2.17    3.22    1.27    2.06    1.89
Group 5
   2.27    0.24    2.17    2.97    1.42    1.23
   0.24    3.43    1.11    0.79    2.01    2.14
   2.17    1.11    0.40    2.54    2.96    1.35
   2.97    0.79    2.54    2.12    1.21    1.91
   1.42    2.01    2.96    1.21    1.10    2.98
   1.23    2.14    1.35    1.91    2.98    3.33
```

Pattern 1. VASP's last line for each group, forward and then reversed:

```
   1 F= -.39946360E+04 E0= -.39941381E+04  d E =-.995766E+00
   1 F= -.39946317E+04 E0= -.39941330E+04  d E =-.997335E+00
   1 F= -.39945887E+04 E0= -.39940913E+04  d E =-.994883E+00
   1 F= -.39945950E+04 E0= -.39940958E+04  d E =-.998436E+00
   1 F= -.39945553E+04 E0= -.39940581E+04  d E =-.994381E+00
   1 F= -.39945385E+04 E0= -.39940397E+04  d E =-.997557E+00
   1 F= -.39944993E+04 E0= -.39940012E+04  d E =-.996137E+00
   1 F= -.39945017E+04 E0= -.39940033E+04  d E =-.996823E+00
   1 F= -.39945030E+04 E0= -.39940054E+04  d E =-.995295E+00
   1 F= -.39944989E+04 E0= -.39939999E+04  d E =-.997915E+00
```

| Group | A² (meV) | DFT's work (meV) | S (meV²/eV²) | D (meV²) | Mean square (meV²) | Its λ |
| --- | --- | --- | --- | --- | --- | --- |
| 1 | 0.8609 | 24.32 | 9542.955 | 7.530 | 4.929 | 0.0734 |
| 2 | 2.3079 | 108.72 | 16193.504 | 6.453 | 8.123 | 0.1022 |
| 3 | 1.9243 | 198.55 | 18728.253 | 5.579 | 9.322 | 0.1663 |
| 4 | 3.0569 | 290.13 | 20451.068 | 7.795 | 10.245 | 0.1180 |
| 5 | 2.4357 | 289.22 | 11931.001 | 5.170 | 6.000 | 0.0793 |

Here N = 2 × 20.1270 = 40.2541 per eV, which is kept at every width. Pattern 2 wasn't run to its end, and isn't used. Pattern 3 wasn't run to its end, and isn't used. Averaged over the patterns:

| Group | r | Frequency times √r (THz) | λ at 0.05 eV | λ at 0.1 eV | λ at 0.15 eV | λ at 0.2 eV | λ at 0.3 eV |
| --- | --- | --- | --- | --- | --- | --- | --- |
| 1 | 3.138 | 1.60 | 0.0735 | 0.0741 | 0.0734 | 0.0739 | 0.0746 |
| 2 | 1.386 | 2.08 | 0.1007 | 0.1029 | 0.1022 | 0.1022 | 0.1024 |
| 3 | 1.173 | 3.00 | 0.1627 | 0.1695 | 0.1663 | 0.1642 | 0.1611 |
| 4 | 1.143 | 4.05 | 0.1162 | 0.1192 | 0.1180 | 0.1170 | 0.1159 |
| 5 | 1.250 | 6.01 | 0.0716 | 0.0779 | 0.0793 | 0.0804 | 0.0842 |
| Sum |  |  | 0.5246 | 0.5437 | 0.5393 | 0.5376 | 0.5382 |

### The small supercell, of 52 atoms

Its vectors are 9.17, 10.54 and 10.63 Å long. The potential's phonons, in THz, are:

```
0.53 0.72 1.10 1.13 1.17 1.35 1.50 1.50 1.53 1.55 1.89 1.89 1.98 1.99 1.99 2.02
2.03 2.09 2.15 2.31 2.33 2.33 2.35 2.36 2.36 2.42 2.49 2.53 2.53 2.58 2.63 2.64
2.64 2.65 2.66 2.67 2.67 2.73 2.75 2.75 2.78 2.78 2.81 2.83 2.83 2.83 2.85 2.91
2.91 2.94 2.96 2.96 3.02 3.02 3.03 3.05 3.05 3.05 3.18 3.18 3.19 3.21 3.22 3.25
3.26 3.34 3.34 3.35 3.40 3.41 3.43 3.43 3.44 3.49 3.50 3.53 3.53 3.53 3.65 3.66
3.67 3.68 3.78 3.79 3.80 3.80 3.81 3.82 3.84 3.86 3.87 3.87 3.89 3.94 3.94 4.14
4.14 4.14 4.23 4.23 4.24 4.25 4.35 4.48 4.48 4.51 4.54 4.57 4.57 4.57 4.61 4.63
4.64 4.72 4.77 4.77 4.78 4.89 4.93 4.94 4.94 4.95 4.99 4.99 5.13 5.14 5.18 5.18
5.22 5.24 5.24 5.25 5.27 5.29 5.32 5.34 5.34 5.35 5.35 5.56 5.56 6.00 6.00 6.10
6.21 6.46 6.47 6.65 6.76 7.04 7.04 7.69 7.70
```

| Group | Modes | From (THz) | To (THz) | Geometric mean (THz) | Share on Ga | Share on Mo | Share on Hf |
| --- | --- | --- | --- | --- | --- | --- | --- |
| 1 | 5 | 0.53 | 1.17 | 0.89 | 0.05 | 0.18 | 0.77 |
| 2 | 14 | 1.35 | 2.15 | 1.80 | 0.05 | 0.10 | 0.86 |
| 3 | 46 | 2.31 | 3.26 | 2.78 | 0.02 | 0.06 | 0.91 |
| 4 | 48 | 3.34 | 4.64 | 3.91 | 0.02 | 0.34 | 0.64 |
| 5 | 40 | 4.72 | 7.70 | 5.54 | 0.22 | 0.65 | 0.12 |

At rest, on a 3×3×3 mesh of 14 distinct wave vectors, VASP gave the lines below. Each batch of displaced runs had its own run at rest, so n and P can differ in their last digits from those shown.

```
       N       E                     dE             d eps       ncg     rms          rms(c)
DAV:   1    -0.200031555424E+04   -0.20003E+04   -0.43129E+01 13425   0.150E+01    0.231E+02
DAV:   2    -0.200303063258E+04   -0.27151E+01   -0.24060E+01 17715   0.126E+01    0.170E+02
DAV:   3    -0.216006804104E+04   -0.15704E+03   -0.34339E+02 18660   0.469E+01    0.132E+02
DAV:   4    -0.198795760261E+04    0.17211E+03   -0.30516E+02 17700   0.380E+01    0.289E+01
DAV:   5    -0.199802679766E+04   -0.10069E+02   -0.74368E+01 17370   0.136E+01    0.580E+01
DAV:   6    -0.199714462388E+04    0.88217E+00   -0.93794E+00 16140   0.785E+00    0.177E+01
DAV:   7    -0.199735614611E+04   -0.21152E+00   -0.17225E+00 16320   0.234E+00    0.111E+01
DAV:   8    -0.199735174854E+04    0.43976E-02   -0.17144E-01 17310   0.105E+00    0.101E+01
DAV:   9    -0.199735056057E+04    0.11880E-02   -0.28017E-02 17310   0.386E-01    0.940E+00
DAV:  10    -0.199734439535E+04    0.61652E-02   -0.23193E-02 17160   0.442E-01    0.670E+00
DAV:  11    -0.199734308360E+04    0.13117E-02   -0.17016E-01 17535   0.119E+00    0.423E+00
DAV:  12    -0.199733342767E+04    0.96559E-02   -0.31549E-02 17385   0.657E-01    0.305E+00
DAV:  13    -0.199733326512E+04    0.16255E-03   -0.66739E-03 16680   0.210E-01    0.256E+00
DAV:  14    -0.199733326709E+04   -0.19688E-05   -0.25853E-03 17475   0.136E-01    0.258E+00
DAV:  15    -0.199733285034E+04    0.41675E-03   -0.51514E-03 16245   0.192E-01    0.734E-01
DAV:  16    -0.199733302111E+04   -0.17077E-03   -0.23394E-03 17985   0.150E-01    0.773E-01
DAV:  17    -0.199733288815E+04    0.13295E-03   -0.69477E-04 16965   0.940E-02    0.616E-01
DAV:  18    -0.199733281192E+04    0.76233E-04   -0.28579E-04 15915   0.644E-02    0.429E-01
DAV:  19    -0.199733277372E+04    0.38200E-04   -0.10240E-04 13440   0.377E-02    0.263E-01
DAV:  20    -0.199733274585E+04    0.27874E-04   -0.54331E-05 12615   0.238E-02    0.136E-01
DAV:  21    -0.199733273895E+04    0.69016E-05   -0.28742E-05 11550   0.176E-02    0.829E-02
DAV:  22    -0.199733273206E+04    0.68887E-05   -0.16615E-05  9630   0.164E-02    0.263E-02
DAV:  23    -0.199733272954E+04    0.25221E-05   -0.80085E-06  7575   0.112E-02
   1 F= -.19973327E+04 E0= -.19970869E+04  d E =-.491640E+00
 E-fermi :   9.3860
```

The root mean square force is 0.021 eV/Å. The levels within 0.45 eV of the Fermi level, measured from it, are:

```
Γ: −0.407 −0.406 −0.403 −0.401 −0.344 −0.256 −0.249 −0.241 −0.234 −0.233 −0.228 −0.131 −0.128 −0.111 0.137 0.137 0.183 0.305 0.415
(0, 0, 0.333): −0.423 −0.365 −0.322 −0.308 −0.282 −0.244 −0.238 −0.222 −0.216 −0.174 −0.158 −0.101 −0.076 0.108 0.150 0.191 0.243 0.250 0.267 0.358 0.439
(0, 0.333, −0.333): −0.441 −0.439 −0.412 −0.374 −0.367 −0.307 −0.289 −0.268 −0.222 −0.160 −0.099 −0.064 −0.047 −0.019 0.062 0.171 0.220 0.221 0.269 0.270 0.286 0.315 0.405
(0, 0.333, 0): −0.402 −0.368 −0.359 −0.356 −0.301 −0.244 −0.178 −0.146 −0.133 −0.068 −0.038 0.139 0.152 0.169 0.224 0.293 0.423
(0, 0.333, 0.333): −0.401 −0.366 −0.365 −0.348 −0.297 −0.290 −0.281 −0.278 −0.254 −0.174 −0.170 −0.108 −0.096 −0.015 0.032 0.097 0.206 0.224 0.263 0.336 0.365
(0.333, −0.333, −0.333): −0.443 −0.366 −0.355 −0.306 −0.295 −0.282 −0.246 −0.233 −0.138 −0.136 −0.116 −0.009 0.003 0.023 0.088 0.126 0.131 0.149 0.204 0.354 0.404
(0.333, −0.333, 0): −0.443 −0.433 −0.409 −0.407 −0.356 −0.254 −0.210 −0.200 −0.164 −0.156 −0.110 −0.051 0.017 0.058 0.068 0.125 0.167 0.267 0.298 0.336
(0.333, −0.333, 0.333): −0.434 −0.410 −0.388 −0.368 −0.366 −0.322 −0.288 −0.280 −0.267 −0.186 −0.183 −0.149 −0.109 −0.109 −0.029 −0.001 0.068 0.082 0.100 0.198 0.323 0.344 0.358 0.392
(0.333, 0, −0.333): −0.436 −0.385 −0.379 −0.287 −0.285 −0.254 −0.244 −0.182 −0.136 −0.132 −0.073 −0.052 −0.020 0.026 0.027 0.084 0.117 0.276 0.303 0.369
(0.333, 0, 0): −0.381 −0.369 −0.343 −0.335 −0.328 −0.249 −0.246 −0.232 −0.203 −0.147 −0.088 −0.087 −0.073 0.042 0.050 0.100 0.262 0.267 0.283
(0.333, 0, 0.333): −0.431 −0.382 −0.380 −0.294 −0.275 −0.260 −0.242 −0.187 −0.146 −0.132 −0.074 −0.049 −0.006 0.031 0.033 0.086 0.112 0.268 0.281 0.373
(0.333, 0.333, −0.333): −0.431 −0.414 −0.391 −0.372 −0.358 −0.321 −0.282 −0.281 −0.264 −0.182 −0.180 −0.147 −0.109 −0.108 −0.027 −0.007 0.063 0.072 0.114 0.195 0.313 0.335 0.363 0.393
(0.333, 0.333, 0): −0.443 −0.435 −0.404 −0.396 −0.355 −0.257 −0.213 −0.200 −0.165 −0.151 −0.110 −0.052 0.030 0.041 0.072 0.119 0.171 0.267 0.320 0.328
(0.333, 0.333, 0.333): −0.441 −0.365 −0.360 −0.312 −0.296 −0.279 −0.249 −0.233 −0.140 −0.136 −0.116 −0.012 −0.001 0.022 0.082 0.131 0.132 0.149 0.205 0.344 0.426
```

With Gaussians of 0.15 eV this mesh has n = 22.4073 states per eV and spin, and its pairs of different states have the weight P = 468.9454 per eV².

As an example of the elements, these are the sizes in meV of pattern 1's ΔH among the levels nearest the Fermi level at (0.333, 0, 0.333), which lie at −0.074, −0.049, −0.006, 0.031, 0.033 and 0.086 eV:

```
Group 1
   0.14    1.57    1.60    1.27    1.69    1.03
   1.57    0.35    1.35    1.89    4.21    0.58
   1.60    1.35    8.94    0.09    6.21    6.55
   1.27    1.89    0.09    1.55    1.91    1.50
   1.69    4.21    6.21    1.91    0.15    1.17
   1.03    0.58    6.55    1.50    1.17    1.96
Group 2
   2.46    1.65    1.88    3.08    3.49    2.37
   1.65    3.71    0.98    3.38    2.18    2.25
   1.88    0.98    3.09    2.77    4.75    9.67
   3.08    3.38    2.77    2.14    5.09    3.03
   3.49    2.18    4.75    5.09    1.48    5.46
   2.37    2.25    9.67    3.03    5.46    2.49
Group 3
   4.42    3.09    4.53    1.40    3.25    2.73
   3.09    8.86    4.78    4.29    1.85    2.16
   4.53    4.78   11.85    4.63    0.72    6.89
   1.40    4.29    4.63    6.21    5.88    2.33
   3.25    1.85    0.72    5.88    8.78    3.99
   2.73    2.16    6.89    2.33    3.99    6.84
Group 4
   0.16    3.02    5.37    4.22    4.06    2.85
   3.02    5.94    1.43    2.98    1.68    4.18
   5.37    1.43    2.21    4.44    0.38    8.23
   4.22    2.98    4.44    0.64    1.47    6.58
   4.06    1.68    0.38    1.47    4.60    2.80
   2.85    4.18    8.23    6.58    2.80    0.04
Group 5
   3.30    6.38   10.39    8.24    3.51    6.51
   6.38    0.80    1.00    0.95    3.39    5.09
  10.39    1.00    1.32    2.57    6.46    7.22
   8.24    0.95    2.57    0.26    0.37    1.07
   3.51    3.39    6.46    0.37    2.11    8.50
   6.51    5.09    7.22    1.07    8.50    2.38
```

Pattern 1. VASP's last line for each group, forward and then reversed:

```
   1 F= -.19973258E+04 E0= -.19970799E+04  d E =-.491796E+00
   1 F= -.19973287E+04 E0= -.19970827E+04  d E =-.491928E+00
   1 F= -.19973114E+04 E0= -.19970649E+04  d E =-.493009E+00
   1 F= -.19973062E+04 E0= -.19970610E+04  d E =-.490499E+00
   1 F= -.19972632E+04 E0= -.19970165E+04  d E =-.493508E+00
   1 F= -.19972654E+04 E0= -.19970204E+04  d E =-.490037E+00
   1 F= -.19972737E+04 E0= -.19970274E+04  d E =-.492661E+00
   1 F= -.19972742E+04 E0= -.19970287E+04  d E =-.490898E+00
   1 F= -.19972529E+04 E0= -.19970064E+04  d E =-.492977E+00
   1 F= -.19972496E+04 E0= -.19970042E+04  d E =-.490630E+00
```

| Group | A² (meV) | DFT's work (meV) | S (meV²/eV²) | D (meV²) | Mean square (meV²) | Its λ |
| --- | --- | --- | --- | --- | --- | --- |
| 1 | 0.5886 | 10.54 | 3733.005 | 11.503 | 8.194 | 0.0777 |
| 2 | 2.5274 | 48.04 | 6765.739 | 17.341 | 14.620 | 0.0861 |
| 3 | 2.5761 | 136.78 | 11339.799 | 30.191 | 24.578 | 0.1661 |
| 4 | 2.0075 | 116.38 | 7104.028 | 11.574 | 14.913 | 0.1266 |
| 5 | 3.3444 | 161.83 | 8197.097 | 16.594 | 17.421 | 0.0866 |

Pattern 2. VASP's last line for each group, forward and then reversed:

```
   1 F= -.19973147E+04 E0= -.19970681E+04  d E =-.493246E+00
   1 F= -.19973205E+04 E0= -.19970749E+04  d E =-.491183E+00
   1 F= -.19973071E+04 E0= -.19970607E+04  d E =-.492868E+00
   1 F= -.19972988E+04 E0= -.19970534E+04  d E =-.490913E+00
   1 F= -.19972857E+04 E0= -.19970393E+04  d E =-.492717E+00
   1 F= -.19972920E+04 E0= -.19970463E+04  d E =-.491403E+00
   1 F= -.19971705E+04 E0= -.19969243E+04  d E =-.492452E+00
   1 F= -.19971774E+04 E0= -.19969314E+04  d E =-.492098E+00
   1 F= -.19972767E+04 E0= -.19970315E+04  d E =-.490444E+00
   1 F= -.19972772E+04 E0= -.19970303E+04  d E =-.493726E+00
```

| Group | A² (meV) | DFT's work (meV) | S (meV²/eV²) | D (meV²) | Mean square (meV²) | Its λ |
| --- | --- | --- | --- | --- | --- | --- |
| 1 | 1.6804 | 30.72 | 10047.896 | 21.219 | 21.413 | 0.0711 |
| 2 | 3.0359 | 59.88 | 8284.081 | 18.157 | 17.698 | 0.0868 |
| 3 | 1.5932 | 87.41 | 7582.244 | 8.637 | 15.672 | 0.1712 |
| 4 | 5.7429 | 316.35 | 20573.767 | 34.106 | 43.228 | 0.1283 |
| 5 | 2.2762 | 111.03 | 4917.113 | 10.943 | 10.516 | 0.0768 |

Pattern 3. VASP's last line for each group, forward and then reversed:

```
   1 F= -.19973228E+04 E0= -.19970765E+04  d E =-.492665E+00
   1 F= -.19973273E+04 E0= -.19970817E+04  d E =-.491215E+00
   1 F= -.19973039E+04 E0= -.19970587E+04  d E =-.490381E+00
   1 F= -.19973095E+04 E0= -.19970630E+04  d E =-.493059E+00
   1 F= -.19972981E+04 E0= -.19970533E+04  d E =-.489606E+00
   1 F= -.19972953E+04 E0= -.19970484E+04  d E =-.493747E+00
   1 F= -.19972038E+04 E0= -.19969563E+04  d E =-.494996E+00
   1 F= -.19972060E+04 E0= -.19969603E+04  d E =-.491342E+00
   1 F= -.19972594E+04 E0= -.19970135E+04  d E =-.491792E+00
   1 F= -.19972633E+04 E0= -.19970177E+04  d E =-.491178E+00
```

| Group | A² (meV) | DFT's work (meV) | S (meV²/eV²) | D (meV²) | Mean square (meV²) | Its λ |
| --- | --- | --- | --- | --- | --- | --- |
| 1 | 0.8494 | 15.23 | 5059.158 | 10.782 | 10.788 | 0.0708 |
| 2 | 2.8969 | 52.33 | 7492.164 | 19.584 | 16.215 | 0.0833 |
| 3 | 1.4002 | 72.28 | 6735.331 | 17.119 | 14.545 | 0.1808 |
| 4 | 4.4598 | 254.01 | 15003.251 | 43.562 | 32.757 | 0.1252 |
| 5 | 2.9541 | 141.91 | 6952.184 | 11.468 | 14.604 | 0.0822 |

Here N = 1 × 20.1270 = 20.1270 per eV, which is kept at every width. Averaged over the patterns:

| Group | r | Frequency times √r (THz) | λ at 0.05 eV | λ at 0.1 eV | λ at 0.15 eV | λ at 0.2 eV | λ at 0.3 eV |
| --- | --- | --- | --- | --- | --- | --- | --- |
| 1 | 3.608 | 1.69 | 0.0880 | 0.0741 | 0.0732 | 0.0734 | 0.0736 |
| 2 | 1.352 | 2.09 | 0.0899 | 0.0871 | 0.0854 | 0.0846 | 0.0841 |
| 3 | 1.156 | 2.99 | 0.1868 | 0.1747 | 0.1727 | 0.1721 | 0.1702 |
| 4 | 1.181 | 4.25 | 0.1418 | 0.1302 | 0.1267 | 0.1263 | 0.1262 |
| 5 | 1.210 | 6.10 | 0.0824 | 0.0837 | 0.0819 | 0.0809 | 0.0819 |
| Sum |  |  | 0.5889 | 0.5498 | 0.5399 | 0.5373 | 0.5359 |

### The coupling and the temperature

| Gaussians' width (eV) | States per eV and atom at the Fermi level | λ in 104 atoms, at a fixed density of states | λ in 52 atoms, at a fixed density of states |
| --- | --- | --- | --- |
| 0.05 | 0.7741 | 0.525 | 0.589 |
| 0.1 | 0.8415 | 0.544 | 0.550 |
| 0.15 | 0.8674 | 0.539 | 0.540 |
| 0.2 | 0.8808 | 0.538 | 0.537 |
| 0.3 | 0.8933 | 0.538 | 0.536 |

The main supercell's one pattern gives λ = 0.539 at 0.15 eV. Each group's standard deviation over the patterns, as a share of its mean and pooled over the supercells, is 0.05, 0.02, 0.04, 0.01 and 0.06. Times its part of λ and over √1, these give 0.0039, 0.0022, 0.0072, 0.0014 and 0.0048, which in quadrature are the sampling error. The other errors are the difference from the smaller supercell, the average's largest change over the widths at which its mesh keeps half its density of states, and the density of states' error, given above:

| Sampling | Difference from the smaller cell, its sampling included | Gaussians' width in the average | In the density of states | In quadrature |
| --- | --- | --- | --- | --- |
| 0.010 | 0.001 | 0.015 | 0.001 | 0.018 |

At 47.99 K for each THz the groups' frequencies are 77, 100, 144, 194 and 288 K. Weighted by their parts of λ, their logarithmic mean is ω_log = 146 K and their root mean square is ω₂ = 172 K.

Allen and Dynes's formula is Tc = f₁ f₂ (ω_log/1.2) exp[−1.04 (1 + λ)/(λ − μ* (1 + 0.62 λ))], with f₁ = [1 + (λ/(2.46 (1 + 3.8 μ*)))^(3/2)]^(1/3) and f₂ = 1 + (ω₂/ω_log − 1) λ²/(λ² + (1.82 (1 + 6.3 μ*) ω₂/ω_log)²). It is zero where the denominator isn't positive. For μ* = 0.1 the denominator is 0.406, f₁ = 1.021 and f₂ = 1.004. In K, at λ and at the two ends of its bar:

| Coulomb repulsion μ*, a setting | At λ = 0.54 | At λ = 0.52 | At λ = 0.56 |
| --- | --- | --- | --- |
| 0 | 6.5 | 6.1 | 7.0 |
| 0.1 | 2.4 | 2.1 | 2.7 |
| 0.13 | 1.6 | 1.3 | 1.8 |
| 0.16 | 0.91 | 0.75 | 1.1 |

The electrons' heat capacity is γT, with γ = (π²k²/3) × 0.7741 per eV and atom × (1 + λ) = 2.809 mJ/K² for a mole of atoms.

The density's relative error, 0.001, moves both factors, and λ's other errors come to 0.018, so γ's bar is 1.825 × √(0.018² + [0.001 × (1 + 2λ)]²) = 0.033 mJ/K². The smaller supercell has ω_log = 152 K.

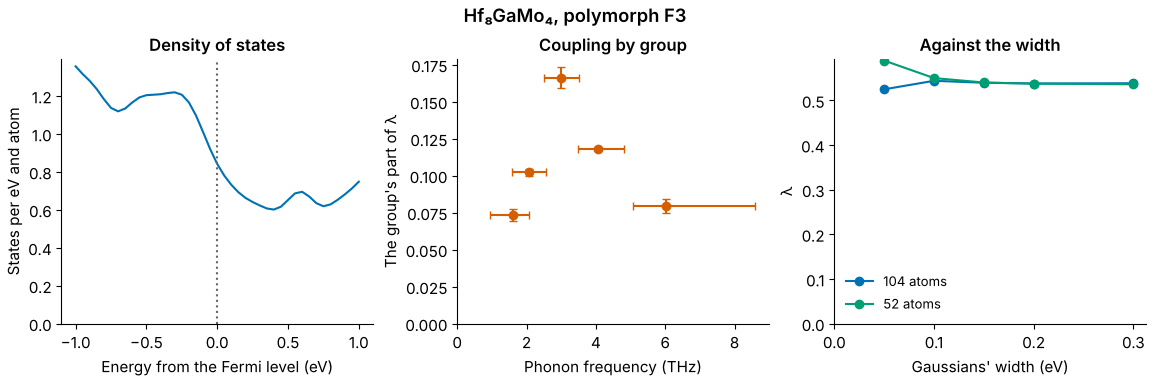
The density of states of both spins, with Gaussians of 0.1 eV (left). Each group of phonons' part of the coupling λ in the main supercell, with its range of frequencies and its sampling error (middle). The whole of λ against the width of the Gaussians that stand for the Fermi surface, at a fixed density of states (right).

### Limits

The main supercell holds 2 of the phonons' wave vectors, and the smaller one Γ alone. In the smaller one, pairs of different states have 93% of the weight, against 96% in the main one, and the states' own shifts stand in for the rest.

The Coulomb repulsion μ* wasn't calculated, so the temperature is given for several settings, and always with the same mean phonon.

Every mode takes its group's mean correction to the stiffness, though the coupling itself softens the modes that couple most. Using the mean therefore tends to underestimate λ, which no bar covers.

The theory is isotropic and harmonic. Spin polarisation, spin fluctuations and spin–orbit coupling are left out, and no bar covers those or the functional's error.

### Wall time and hardware

Phonons by finite displacements in PET-MAD, supercells of 104 and 52 atoms: 162 s of wall time on 16 virtual x86-64 CPUs (AMD EPYC), loading included
VASP, r²SCAN+rVV10, 52 atoms on 75 wave vectors: 3882 s of wall time on 60 virtual x86-64 CPUs
VASP, r²SCAN+rVV10, displaced supercell of 104 atoms on 6 wave vectors: a median of 4708 s of wall time each over 10 runs, on 60 virtual x86-64 CPUs
VASP, r²SCAN+rVV10, displaced supercell of 52 atoms on 14 wave vectors: a median of 622 s of wall time each over 30 runs, on 60 virtual x86-64 CPUs
